# The electronic properties of each polymorph of K3CrB2O6

The nominal charges in K3CrB2O6 are K +1, Cr +3, B +3 and O -2. A search with a learned interatomic potential found its low states, of which a few were chosen to stand for the rest. The states were relaxed in DFT (VASP 6.6.1, r²SCAN+rVV10, PAW, a cutoff of 600 eV, no spin-orbit coupling and no U), keeping their symmetry. They were picked by the potential's energies, as the lowest states of the close polymorphs and of some unlike ones, so some low states are left out. The relaxations used a coarser k-mesh than the final energies and bands. Spins started parallel, so other magnetic orders weren't tried here. A structure is given by its space group, its conventional cell in Å and degrees, and one atom of each site, with its Wyckoff position and fractional coordinates. Wave vectors and meshes refer to the primitive cell that was calculated, which isn't always the one printed. An atom's neighbours are those within 1.2 times the distance of its nearest, with each distance scaled by the two atoms' covalent radii, and any within the sum of those radii.

The states, with their space group (at a looser tolerance than in the listed structures), their energy in meV per atom above the lowest in DFT and in the learned potential, their volume in Å³/atom, and their r²SCAN+rVV10 gap in eV:
S1 (an ordered state of polymorph S2), Cc: 0.0, 0.0, 13.27, 3.30, spin-polarised
S2 (an ordered state), Cc: +1.2, +0.5, 13.38, 3.36, spin-polarised
S4 (an ordered state), C2: +8.2, +6.2, 13.66, 3.28, spin-polarised
S5 (an ordered state), P1: +11.4, +10.7, 13.52, 3.12, spin-polarised
S6 (an ordered state), Iba2: +12.1, +12.3, 13.64, 3.21, spin-polarised
S9 (an ordered state), P212121: +17.7, +13.2, 14.44, 2.74, spin-polarised
S41 (an ordered state), P21/c: +20.8, +24.1, 13.26, 2.85, spin-polarised
S63 (an ordered state), P21: +33.4, +28.5, 14.39, 2.59, spin-polarised

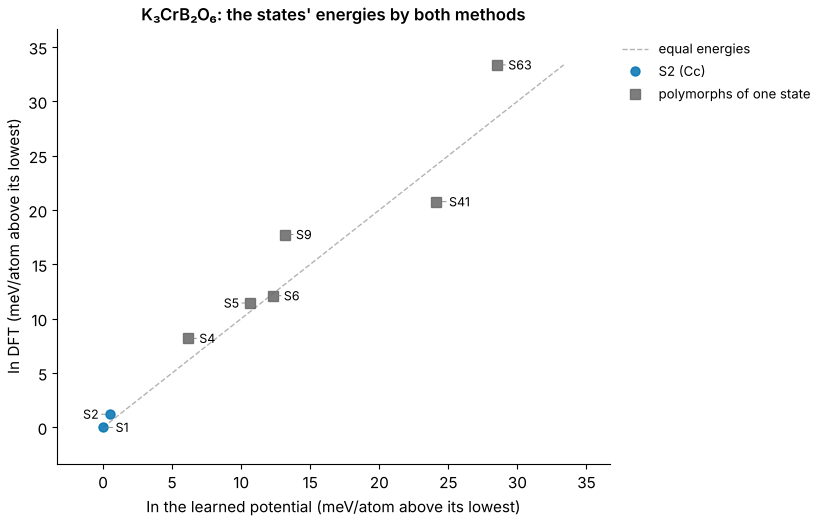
The static energies of the 8 states relaxed in r²SCAN+rVV10 against the learned potential's, by polymorph. Both put S1 lowest. After a common shift the two differ by 2.5 meV/atom, as a root mean square.

## Each polymorph's properties

The polymorphs' properties are for static structures, with no thermal expansion and no shift of the gap by vibrations.

Polymorph S2 at 100 K, from its state S1 alone, its lowest in free energy:
volume: 13.27 Å³/atom
r²SCAN+rVV10 gap: 3.302 eV
r²SCAN+rVV10 direct gap: 3.305 eV
net moment: 0.250 μB/atom
mean inverse hole mass: 0.07 per electron mass
mean inverse electron mass: 0.20 per electron mass

Polymorph S2 at 200 K, from its state S1 alone, its lowest in free energy:
volume: 13.27 Å³/atom
r²SCAN+rVV10 gap: 3.302 eV
r²SCAN+rVV10 direct gap: 3.305 eV
net moment: 0.250 μB/atom
mean inverse hole mass: 0.07 per electron mass
mean inverse electron mass: 0.20 per electron mass

Polymorph S2 at 300 K, from its state S2 alone, its lowest in free energy:
volume: 13.38 Å³/atom
r²SCAN+rVV10 gap: 3.356 eV
r²SCAN+rVV10 direct gap: 3.361 eV
net moment: 0.250 μB/atom
mean inverse hole mass: 0.08 per electron mass
mean inverse electron mass: 0.12 per electron mass

Polymorph S2 at 450 K, from its state S2 alone, its lowest in free energy:
volume: 13.38 Å³/atom
r²SCAN+rVV10 gap: 3.356 eV
r²SCAN+rVV10 direct gap: 3.361 eV
net moment: 0.250 μB/atom
mean inverse hole mass: 0.08 per electron mass
mean inverse electron mass: 0.12 per electron mass

Polymorph S2 at 600 K, from its state S2 alone, its lowest in free energy:
volume: 13.38 Å³/atom
r²SCAN+rVV10 gap: 3.356 eV
r²SCAN+rVV10 direct gap: 3.361 eV
net moment: 0.250 μB/atom
mean inverse hole mass: 0.08 per electron mass
mean inverse electron mass: 0.12 per electron mass

Polymorph S2 at 750 K, from its state S2 alone, its lowest in free energy:
volume: 13.38 Å³/atom
r²SCAN+rVV10 gap: 3.356 eV
r²SCAN+rVV10 direct gap: 3.361 eV
net moment: 0.250 μB/atom
mean inverse hole mass: 0.08 per electron mass
mean inverse electron mass: 0.12 per electron mass

Polymorph S2 at 900 K, from its state S2 alone, its lowest in free energy:
volume: 13.38 Å³/atom
r²SCAN+rVV10 gap: 3.356 eV
r²SCAN+rVV10 direct gap: 3.361 eV
net moment: 0.250 μB/atom
mean inverse hole mass: 0.08 per electron mass
mean inverse electron mass: 0.12 per electron mass

Polymorph S2 at 1050 K, from its state S2 alone, its lowest in free energy:
volume: 13.38 Å³/atom
r²SCAN+rVV10 gap: 3.356 eV
r²SCAN+rVV10 direct gap: 3.361 eV
net moment: 0.250 μB/atom
mean inverse hole mass: 0.08 per electron mass
mean inverse electron mass: 0.12 per electron mass

Polymorph S2 at 1200 K, from its state S2 alone, its lowest in free energy:
volume: 13.38 Å³/atom
r²SCAN+rVV10 gap: 3.356 eV
r²SCAN+rVV10 direct gap: 3.361 eV
net moment: 0.250 μB/atom
mean inverse hole mass: 0.08 per electron mass
mean inverse electron mass: 0.12 per electron mass

Polymorph S2 at 1500 K, from its state S2 alone, its lowest in free energy:
volume: 13.38 Å³/atom
r²SCAN+rVV10 gap: 3.356 eV
r²SCAN+rVV10 direct gap: 3.361 eV
net moment: 0.250 μB/atom
mean inverse hole mass: 0.08 per electron mass
mean inverse electron mass: 0.12 per electron mass

Polymorph S2 at 1800 K, from its state S2 alone, its lowest in free energy:
volume: 13.38 Å³/atom
r²SCAN+rVV10 gap: 3.356 eV
r²SCAN+rVV10 direct gap: 3.361 eV
net moment: 0.250 μB/atom
mean inverse hole mass: 0.08 per electron mass
mean inverse electron mass: 0.12 per electron mass

Polymorph S4, which is taken as one ordered structure:
volume: 13.66 Å³/atom
r²SCAN+rVV10 gap: 3.283 eV
r²SCAN+rVV10 direct gap: 3.283 eV
net moment: 0.250 μB/atom
mean inverse hole mass: 0.02 per electron mass
mean inverse electron mass: 0.13 per electron mass

Polymorph S5, which is taken as one ordered structure:
volume: 13.52 Å³/atom
r²SCAN+rVV10 gap: 3.121 eV
r²SCAN+rVV10 direct gap: 3.121 eV
net moment: 0.250 μB/atom
mean inverse hole mass: 0.01 per electron mass
mean inverse electron mass: 0.05 per electron mass

Polymorph S6, which is taken as one ordered structure:
volume: 13.64 Å³/atom
r²SCAN+rVV10 gap: 3.210 eV
r²SCAN+rVV10 direct gap: 3.211 eV
net moment: 0.250 μB/atom
mean inverse hole mass: 0.15 per electron mass
mean inverse electron mass: 0.42 per electron mass

Polymorph S9, which is taken as one ordered structure:
volume: 14.44 Å³/atom
r²SCAN+rVV10 gap: 2.742 eV
r²SCAN+rVV10 direct gap: 2.742 eV
net moment: 0.250 μB/atom
mean inverse hole mass: 0.03 per electron mass
mean inverse electron mass: 0.13 per electron mass

Polymorph S41, which is taken as one ordered structure:
volume: 13.26 Å³/atom
r²SCAN+rVV10 gap: 2.848 eV
r²SCAN+rVV10 direct gap: 3.006 eV
net moment: 0.250 μB/atom
mean inverse hole mass: 0.14 per electron mass
mean inverse electron mass: 0.40 per electron mass

Polymorph S63, which is taken as one ordered structure:
volume: 14.39 Å³/atom
r²SCAN+rVV10 gap: 2.592 eV
r²SCAN+rVV10 direct gap: 2.594 eV
net moment: 0.250 μB/atom
mean inverse hole mass: 0.01 per electron mass
mean inverse electron mass: 0.23 per electron mass

